# The electronic properties of each polymorph of K2CrPdO5

The nominal charges in K2CrPdO5 are K +1, Cr +6, Pd +2 and O -2. A search with a learned interatomic potential found its low states, of which a few were chosen to stand for the rest. The states were relaxed in DFT (VASP 6.6.1, r²SCAN+rVV10, PAW, a cutoff of 600 eV, no spin-orbit coupling and no U), keeping their symmetry. They were picked by the potential's energies, as the lowest states of the close polymorphs and of some unlike ones, so some low states are left out. The relaxations used a coarser k-mesh than the final energies and bands. Spins started parallel, so other magnetic orders weren't tried here. A structure is given by its space group, its conventional cell in Å and degrees, and one atom of each site, with its Wyckoff position and fractional coordinates. Wave vectors and meshes refer to the primitive cell that was calculated, which isn't always the one printed. An atom's neighbours are those within 1.2 times the distance of its nearest, with each distance scaled by the two atoms' covalent radii, and any within the sum of those radii.

The states, with their space group (at a looser tolerance than in the listed structures), their energy in meV per atom above the lowest in DFT and in the learned potential, their volume in Å³/atom, and their r²SCAN+rVV10 gap in eV:
S43 (an ordered state), P21/m: 0.0, +13.0, 15.04, 1.03 (2.34 in the hybrid)
S1 (an ordered state), P21: +10.2, 0.0, 16.76, 0.76 (2.37 in the hybrid)
S2 (an ordered state), P-1: +12.0, +2.2, 16.74, 0.67 (2.27 in the hybrid)
S3 (an ordered state), P1: +12.7, +3.0, 16.68, 0.72 (2.34 in the hybrid)
S4 (an ordered state), P1: +13.4, +3.3, 16.77, 0.80 (2.43 in the hybrid)
S7 (an ordered state), P21: +14.6, +4.6, 16.82, 0.79 (2.44 in the hybrid)
S6 (an ordered state), P1: +14.9, +3.9, 16.87, 0.64 (2.26 in the hybrid)
S5 (an ordered state), P21: +15.3, +3.5, 17.05, 0.75 (2.39 in the hybrid)
S8 (an ordered state), P1: +15.5, +4.8, 16.74, 0.79 (2.43 in the hybrid)
S9 (an ordered state), P1: +16.1, +5.3, 16.88, 0.61 (2.20 in the hybrid)
S10 (an ordered state), P1: +16.9, +6.0, 16.98, 0.49 (2.06 in the hybrid)
S179 (an ordered state), P21/c: +19.8, +31.9, 15.37, 0.16 (1.54 in the hybrid)
S24 (an ordered state), P1: +25.1, +10.9, 17.93, 0.85 (2.44 in the hybrid)
S32 (an ordered state), P1: +25.8, +11.6, 17.83, 0.86 (2.45 in the hybrid)
The hybrid's share of exact exchange is 1/ε∞. For S1, S179, S10, S2, S32, S9, S24, S3, S4, S5, S6, S7 and S8 it was taken from another low structure's ε∞. Any other ordering takes its framework's.

The polymorphs in DFT, with the static energy of the lowest state calculated for each, in meV per atom above the lowest of all and then against the competing mixture:
S43: 0.0, +99.0
S1: +10.2, +109.2
S2: +12.0, +111.1
S3: +12.7, +111.7
S4: +13.4, +112.5
S7: +14.6, +113.6
S6: +14.9, +113.9
S5: +15.3, +114.3
S8: +15.5, +114.6
S9: +16.1, +115.2
S10: +16.9, +115.9
S179: +19.8, +118.8
S24: +25.1, +124.2
S32: +25.8, +124.8
In static DFT K2CrPdO5 lies 99.0 meV/atom above K2CrO4 and PdO, which are DFT's lowest mixture of the solids that the potential put in a mixture at any temperature. With the potential's free energies shifted by DFT, the lowest polymorph with DFT and its free energy above the products in meV per atom are S43 at +96.7 at 100 K, S43 at +96.3 at 300 K, S43 at +95.6 at 450 K, S43 at +94.8 at 600 K and S43 at +93.0 at 900 K. On that basis, at 100, 300, 450, 600 and 900 K K2CrPdO5 is unstable, and would split into K2CrO4 and PdO.

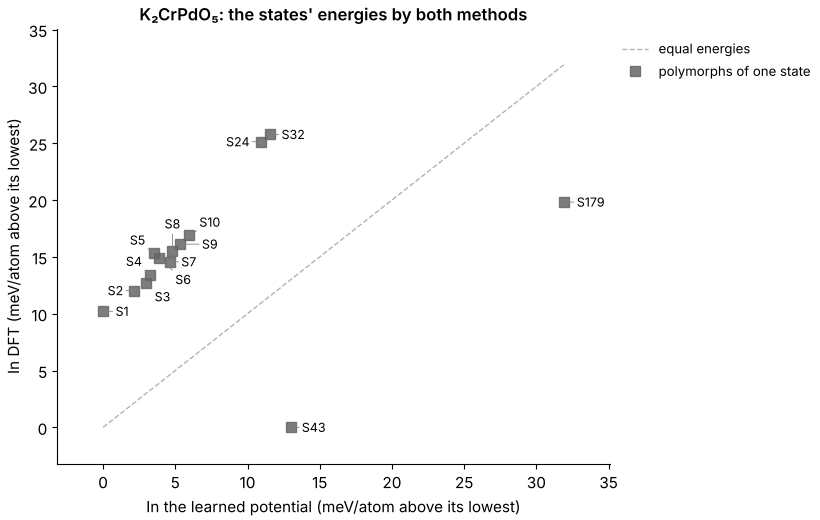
The static energies of the 14 states relaxed in r²SCAN+rVV10 against the learned potential's, by polymorph. DFT puts S43 lowest, and the potential's lowest of these, S1, 10.2 meV/atom above it. After a common shift the two differ by 8.4 meV/atom, as a root mean square.

## Each polymorph's properties

The polymorphs' properties are for static structures, with no thermal expansion and no shift of the gap by vibrations.

Polymorph S43, which is taken as one ordered structure:
volume: 15.04 Å³/atom
r²SCAN+rVV10 gap: 1.025 eV
r²SCAN+rVV10 direct gap: 1.072 eV
gap in the hybrid: 2.344 eV
mean inverse hole mass: 0.08 per electron mass
mean inverse electron mass: 0.29 per electron mass
framework's ε∞: 5.39

Polymorph S1, which is taken as one ordered structure:
volume: 16.76 Å³/atom
r²SCAN+rVV10 gap: 0.757 eV
r²SCAN+rVV10 direct gap: 0.766 eV
gap in the hybrid: 2.365 eV
mean inverse hole mass: 0.59 per electron mass
mean inverse electron mass: 0.11 per electron mass

Polymorph S2, which is taken as one ordered structure:
volume: 16.74 Å³/atom
r²SCAN+rVV10 gap: 0.667 eV
r²SCAN+rVV10 direct gap: 0.703 eV
gap in the hybrid: 2.271 eV
mean inverse hole mass: 0.65 per electron mass
mean inverse electron mass: 0.12 per electron mass

Polymorph S3, which is taken as one ordered structure:
volume: 16.68 Å³/atom
r²SCAN+rVV10 gap: 0.718 eV
r²SCAN+rVV10 direct gap: 0.725 eV
gap in the hybrid: 2.340 eV
mean inverse hole mass: 0.64 per electron mass
mean inverse electron mass: 0.14 per electron mass

Polymorph S4, which is taken as one ordered structure:
volume: 16.77 Å³/atom
r²SCAN+rVV10 gap: 0.803 eV
r²SCAN+rVV10 direct gap: 0.804 eV
gap in the hybrid: 2.432 eV
mean inverse hole mass: 0.58 per electron mass
mean inverse electron mass: 0.11 per electron mass

Polymorph S7, which is taken as one ordered structure:
volume: 16.82 Å³/atom
r²SCAN+rVV10 gap: 0.794 eV
r²SCAN+rVV10 direct gap: 0.798 eV
gap in the hybrid: 2.435 eV
mean inverse hole mass: 0.62 per electron mass
mean inverse electron mass: 0.16 per electron mass

Polymorph S6, which is taken as one ordered structure:
volume: 16.87 Å³/atom
r²SCAN+rVV10 gap: 0.642 eV
r²SCAN+rVV10 direct gap: 0.680 eV
gap in the hybrid: 2.255 eV
mean inverse hole mass: 0.68 per electron mass
mean inverse electron mass: 0.12 per electron mass

Polymorph S5, which is taken as one ordered structure:
volume: 17.05 Å³/atom
r²SCAN+rVV10 gap: 0.747 eV
r²SCAN+rVV10 direct gap: 0.750 eV
gap in the hybrid: 2.389 eV
mean inverse hole mass: 0.67 per electron mass
mean inverse electron mass: 0.12 per electron mass

Polymorph S8, which is taken as one ordered structure:
volume: 16.74 Å³/atom
r²SCAN+rVV10 gap: 0.793 eV
r²SCAN+rVV10 direct gap: 0.793 eV
gap in the hybrid: 2.430 eV
mean inverse hole mass: 0.62 per electron mass
mean inverse electron mass: 0.07 per electron mass

Polymorph S9, which is taken as one ordered structure:
volume: 16.88 Å³/atom
r²SCAN+rVV10 gap: 0.607 eV
r²SCAN+rVV10 direct gap: 0.608 eV
gap in the hybrid: 2.195 eV
mean inverse hole mass: 0.64 per electron mass
mean inverse electron mass: 0.10 per electron mass

Polymorph S10, which is taken as one ordered structure:
volume: 16.98 Å³/atom
r²SCAN+rVV10 gap: 0.491 eV
r²SCAN+rVV10 direct gap: 0.520 eV
gap in the hybrid: 2.061 eV
mean inverse hole mass: 0.71 per electron mass
mean inverse electron mass: 0.08 per electron mass

Polymorph S179, which is taken as one ordered structure:
volume: 15.37 Å³/atom
r²SCAN+rVV10 gap: 0.161 eV
r²SCAN+rVV10 direct gap: 0.326 eV
gap in the hybrid: 1.542 eV
mean inverse hole mass: 0.37 per electron mass
mean inverse electron mass: 0.26 per electron mass

Polymorph S24, which is taken as one ordered structure:
volume: 17.93 Å³/atom
r²SCAN+rVV10 gap: 0.845 eV
r²SCAN+rVV10 direct gap: 0.854 eV
gap in the hybrid: 2.438 eV
mean inverse hole mass: 0.55 per electron mass
mean inverse electron mass: 0.08 per electron mass

Polymorph S32, which is taken as one ordered structure:
volume: 17.83 Å³/atom
r²SCAN+rVV10 gap: 0.859 eV
r²SCAN+rVV10 direct gap: 0.859 eV
gap in the hybrid: 2.447 eV
mean inverse hole mass: 0.57 per electron mass
mean inverse electron mass: 0.08 per electron mass

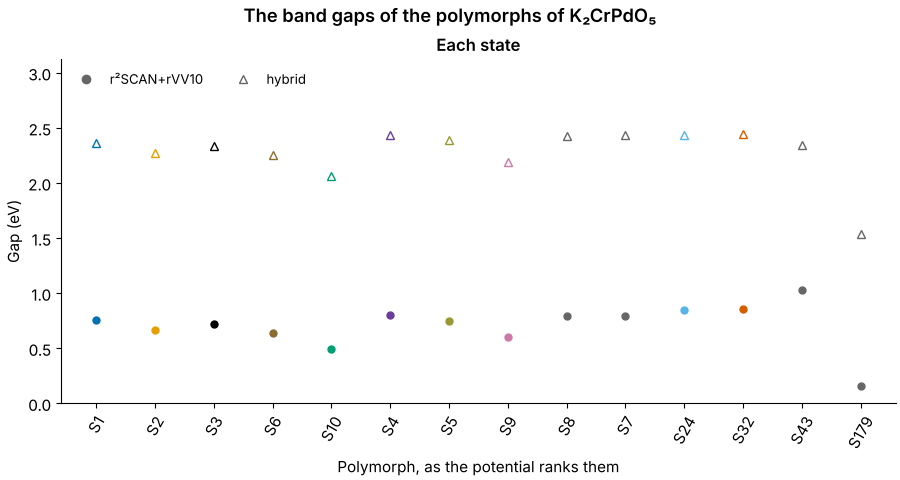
The gaps of each polymorph's states that have DFT, with the hybrid's as triangles; in r²SCAN+rVV10 S1 has 0.76 eV.

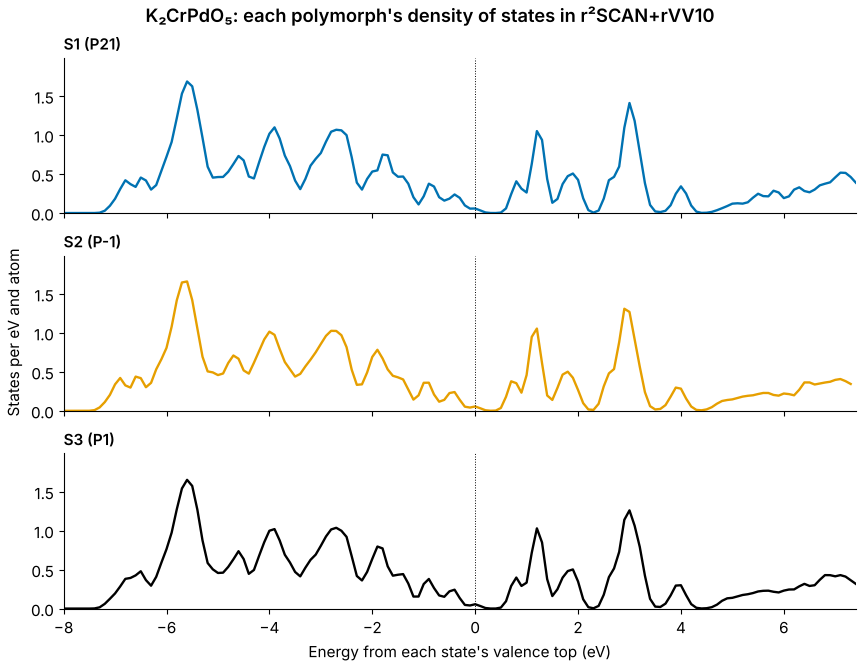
The density of states of S1, S2 and S3, the lowest 3 polymorphs in the potential at 300 K that have DFT. Each state's valence top is put at 0, and each is smeared by 0.1 eV.
